# The vibrations of Cs3K4Hg9Au2Cl27

The nominal charges in Cs3K4Hg9Au2Cl27 are Cs +1, K +1, Hg +2, Au +1 and Cl -1. These are the harmonic vibrations of its low states, in a learned interatomic potential.

## S1, at 0.0 meV/atom

Harmonic phonons, in a supercell of 45 atoms: the mean frequency is 3.70 THz and the highest 11.55 THz.
This small supercell only interpolates most wave vectors, so imaginary modes in it are weak evidence of instability. They came out at q = (0.5, 0.5, 0.5), 0.82i THz (its cell is too large to follow); q = (0.5, 0.5, 0), 0.80i THz (its cell is too large to follow); q = (0, 0.5, 0.5), 0.65i THz (its cell is too large to follow); q = (0, 0.5, 0), 0.64i THz (its cell is too large to follow).
On the mesh, 1.7% of the modes came out below 0.3i THz. Imaginary modes count as real in what follows.
The zero-point energy is 23.1 meV/atom. The vibrational free energy is -65.6 meV/atom at 300 K and -457.4 at 900 K, with entropies of 5.68 and 8.91 k per atom.

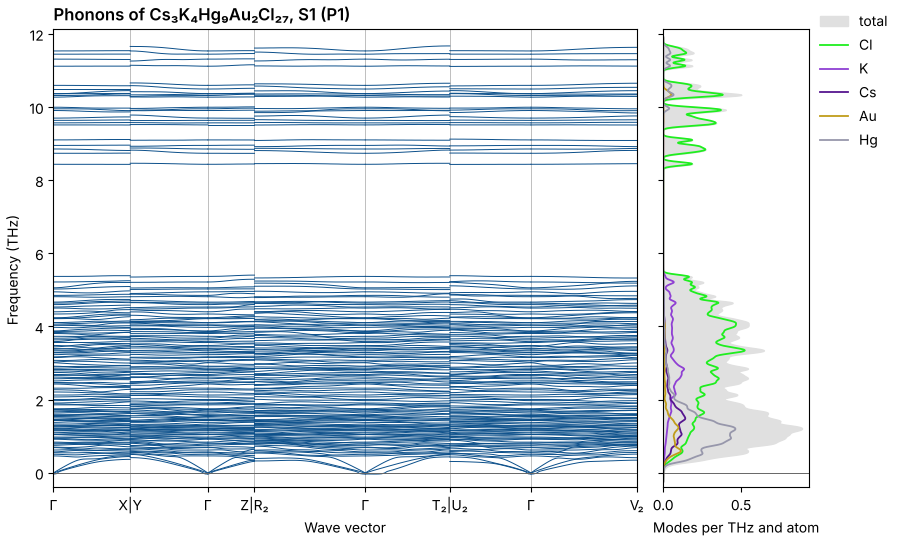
The phonon dispersion of S1, the lowest state, and its density of states by element, from finite displacements in a supercell of 360 atoms in the learned potential, with no splitting of longitudinal and transverse optical modes at Γ. No branch is imaginary by more than 0.1i THz. The search's smaller supercell had given 0.82i THz at q = (0.5, 0.5, 0.5), which this one doesn't bear out. The top tenth of the frequency range, which ends near 11.7 THz, is 76% Cl and 23% Hg by kinetic energy, and the lowest 15% of the modes are 53% Hg and 21% Cl.

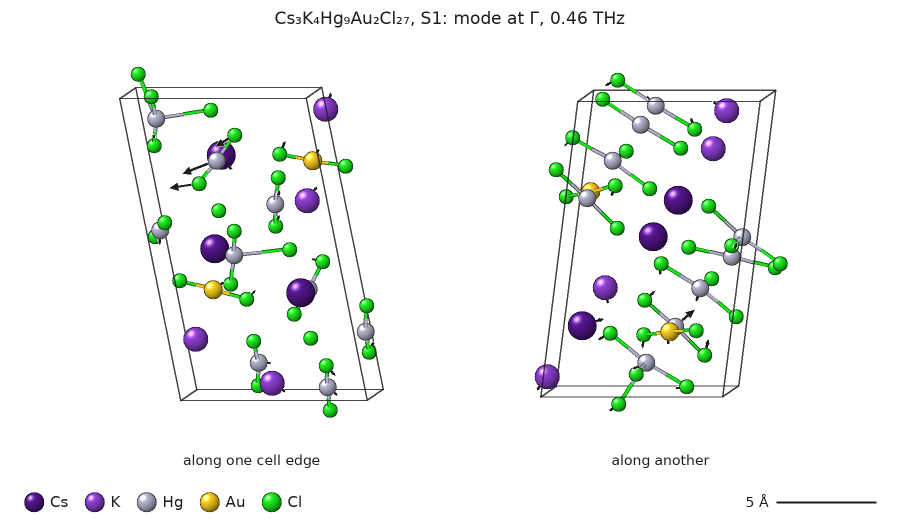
The lowest optical mode at Γ, in S1: 0.46 THz (15 cm⁻¹). By kinetic energy it is 75% Hg and 16% Cl. The arrows give the atoms' displacements, much enlarged and seen along two edges of the cell. Those under 15% of the largest are left out.

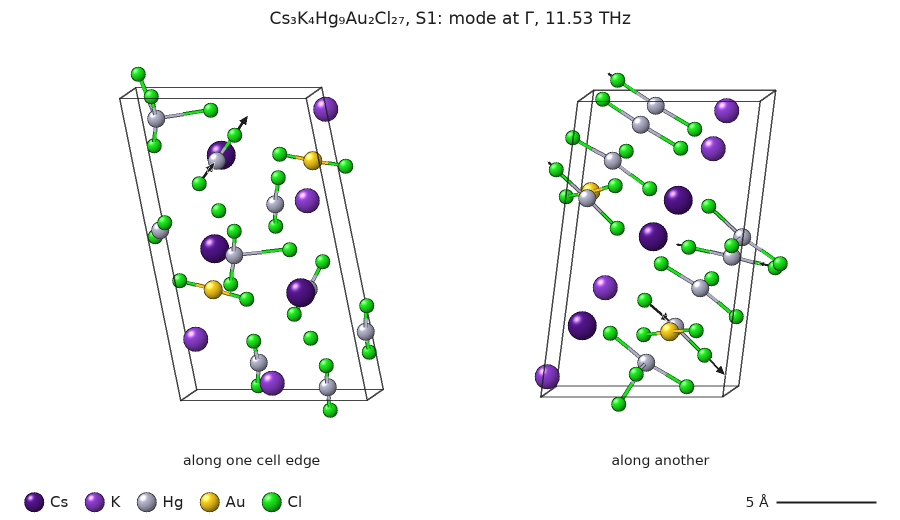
The highest mode at Γ, in S1: 11.53 THz (385 cm⁻¹). By kinetic energy it is 76% Cl and 24% Hg. The arrows give the atoms' displacements, much enlarged and seen along two edges of the cell. Those under 15% of the largest are left out.

## S2, at 0.0 meV/atom

Harmonic phonons, in a supercell of 45 atoms: the mean frequency is 3.69 THz and the highest 11.28 THz.
This small supercell only interpolates most wave vectors, so imaginary modes in it are weak evidence of instability. They came out at q = (0.5, 0.5, 0), 0.66i THz (its cell is too large to follow); q = (0.5, 0.5, 0.5), 0.66i THz (its cell is too large to follow); q = (0, 0.5, 0.5), 0.56i THz (its cell is too large to follow); q = (0.5, 0, 0.5), 0.55i THz (its cell is too large to follow).
On the mesh, 1.6% of the modes came out below 0.3i THz. Imaginary modes count as real in what follows.
The zero-point energy is 23.0 meV/atom. The vibrational free energy is -66.6 meV/atom at 300 K and -460.4 at 900 K, with entropies of 5.72 and 8.95 k per atom.

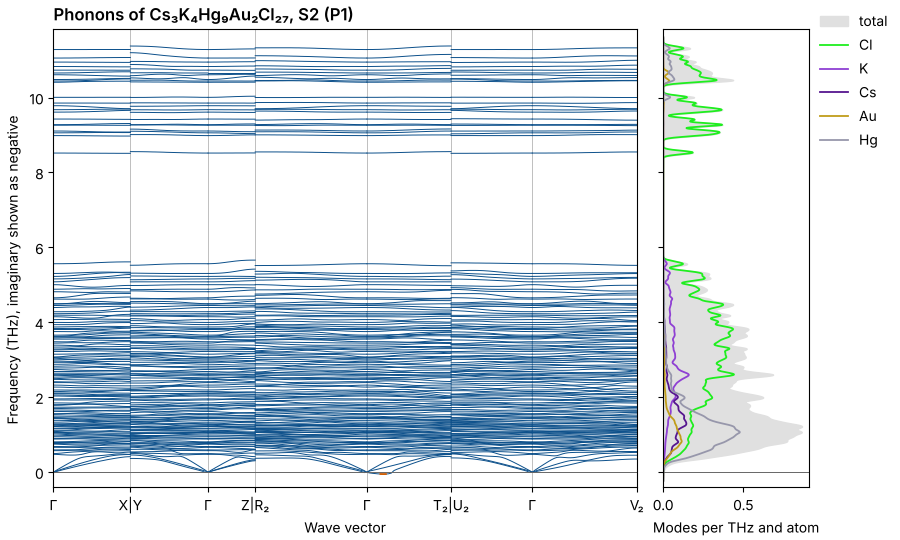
The phonon dispersion of S2, at 0.0 meV/atom, and its density of states by element, from finite displacements in a supercell of 360 atoms in the learned potential, with no splitting of longitudinal and transverse optical modes at Γ. No branch is imaginary by more than 0.1i THz. The search's smaller supercell had given 0.66i THz at q = (0.5, 0.5, 0), which this one doesn't bear out. The top tenth of the frequency range, which ends near 11.4 THz, is 77% Cl and 19% Hg by kinetic energy, and the lowest 15% of the modes are 53% Hg and 22% Cl.

## S4, at +0.6 meV/atom

Harmonic phonons, in a supercell of 45 atoms: the mean frequency is 3.69 THz and the highest 11.24 THz.
This small supercell only interpolates most wave vectors, so imaginary modes in it are weak evidence of instability. They came out at q = (0.5, 0.5, 0), 0.67i THz (its cell is too large to follow); q = (0.5, 0.5, 0.5), 0.64i THz (its cell is too large to follow); q = (0, 0.5, 0), 0.56i THz (its cell is too large to follow); q = (0, 0.5, 0.5), 0.56i THz (its cell is too large to follow).
On the mesh, 1.5% of the modes came out below 0.3i THz. Imaginary modes count as real in what follows.
The zero-point energy is 23.0 meV/atom. The vibrational free energy is -66.4 meV/atom at 300 K and -460.0 at 900 K, with entropies of 5.71 and 8.95 k per atom.

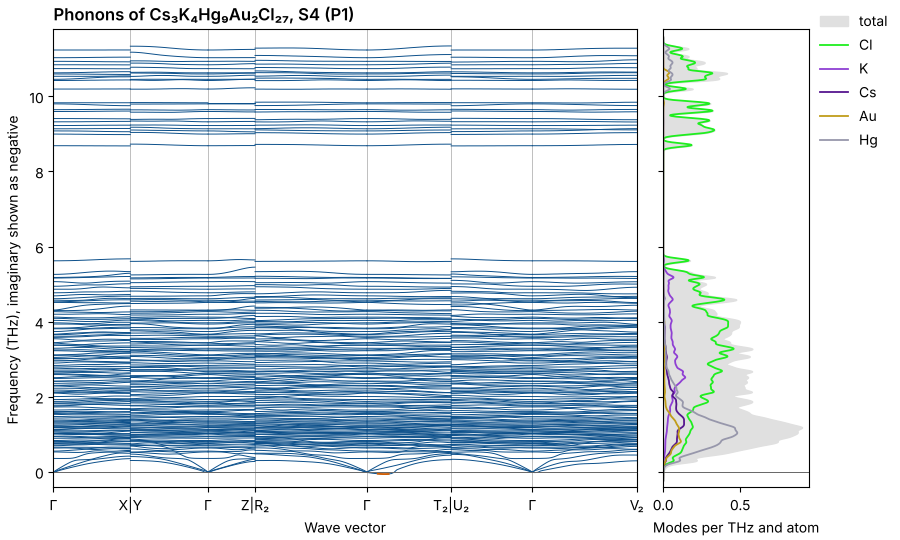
The phonon dispersion of S4, at +0.6 meV/atom, and its density of states by element, from finite displacements in a supercell of 360 atoms in the learned potential, with no splitting of longitudinal and transverse optical modes at Γ. No branch is imaginary by more than 0.1i THz. The search's smaller supercell had given 0.67i THz at q = (0.5, 0.5, 0), which this one doesn't bear out. The top tenth of the frequency range, which ends near 11.3 THz, is 77% Cl and 19% Hg by kinetic energy, and the lowest 15% of the modes are 52% Hg and 22% Cl.
